# Inelastic neutron scattering: CsAl3HgH12, polymorph F2

The nominal charges in CsAl3HgH12 are Cs +1, Al +3, Hg +2 and H -1.

The phonons here are calculated in the learned interatomic potential that was used for the structure search.

A neutron that creates a phonon loses that phonon's energy, so the scattering at each momentum transfer Q maps the spectrum. For one mode of angular frequency ω and eigenvector e, the strength is |Σ b·exp(−Q·U·Q/2)·(Q·e)/√m|²·(n + 1)·ħ/(2ω). Σ runs over the primitive cell's N atoms, b is the natural element's coherent scattering length in pymatgen's table, U the atom's mean square displacement, m its mass and n the mode's occupation. The dynamical matrix is taken at Q with the atoms' positions in its phases, so e already holds the phase factor through which the atoms interfere. S(Q, E) is the sum of the strengths in an energy bin, averaged over the directions of Q, and divided by N and by the bin's width. Modes under 0.1 THz are left out.

Polymorph F2's values are those of ordering F2-1 (P1, 34 atoms) alone. It stands for 97% of the weight at 300 K, which is its own and that of any other orderings that weren't calculated and are assigned to it. It is periodic, so disorder among the sites isn't included.

## Polymorph F2

The phonons are the learned potential's, from a supercell of 3332 atoms. In each of 40 shells of Q, 0.25 1/Å thick, 100 vectors were drawn at random. The table gives S(Q, E) in thousandths of fm² per meV and atom, averaged over ranges of Q in 1/Å. Empty rows are skipped. Below the optical modes the scattering comes from few of the vectors, and is the least sure. Warming fills the low modes, but its thermal factor also weakens every one-phonon line, so the warm spectrum can lie under the cold one at high energies.

| Energy (meV) | 20 K, Q 0 to 2 | 20 K, Q 2 to 4 | 20 K, Q 4 to 6 | 20 K, Q 6 to 8 | 20 K, Q 8 to 10 | 300 K, Q 2 to 10 |
| --- | --- | --- | --- | --- | --- | --- |
| 0.0 to 2.6 | 5.3 | 38.9 | 92.1 | 137.3 | 229.9 | 208.6 |
| 2.6 to 5.2 | 15.4 | 94.1 | 224.5 | 399.5 | 550.9 | 397.2 |
| 5.2 to 7.8 | 3.0 | 18.0 | 38.2 | 65.6 | 86.7 | 74.2 |
| 7.8 to 10.4 | 1.0 | 9.4 | 19.8 | 32.1 | 40.0 | 37.3 |
| 10.4 to 12.9 | 0.1 | 3.6 | 6.6 | 6.8 | 10.4 | 12.1 |
| 12.9 to 15.5 | 0.5 | 11.4 | 19.3 | 30.5 | 24.1 | 32.0 |
| 15.5 to 18.1 | 0.4 | 13.2 | 17.7 | 26.7 | 29.6 | 29.3 |
| 18.1 to 20.7 | 0.6 | 8.9 | 9.5 | 17.0 | 16.4 | 15.8 |
| 20.7 to 23.3 | 3.5 | 21.8 | 21.8 | 24.1 | 20.1 | 18.4 |
| 23.3 to 25.9 | 8.9 | 37.0 | 32.2 | 34.5 | 28.7 | 23.8 |
| 25.9 to 28.5 | 1.6 | 14.3 | 17.2 | 24.3 | 29.1 | 19.5 |
| 28.5 to 31.1 | 0.5 | 14.4 | 17.9 | 17.3 | 19.1 | 14.7 |
| 31.1 to 33.7 | 1.7 | 22.1 | 23.4 | 23.4 | 23.2 | 17.7 |
| 33.7 to 36.3 | 1.6 | 9.9 | 13.7 | 16.2 | 17.6 | 11.4 |
| 36.3 to 38.8 | 2.5 | 9.8 | 10.7 | 13.4 | 14.4 | 9.3 |
| 38.8 to 41.4 | 4.0 | 17.1 | 19.6 | 23.0 | 23.7 | 15.0 |
| 41.4 to 44.0 | 10.8 | 38.3 | 36.4 | 28.5 | 22.0 | 17.0 |
| 44.0 to 46.6 | 0.4 | 2.6 | 5.3 | 3.1 | 4.5 | 2.9 |
| 46.6 to 49.2 | 2.7 | 19.9 | 32.7 | 31.6 | 23.4 | 16.4 |
| 49.2 to 51.8 | 1.5 | 9.6 | 16.2 | 16.0 | 8.6 | 7.3 |
| 51.8 to 54.4 | 0.5 | 8.2 | 15.8 | 12.3 | 7.2 | 6.0 |
| 54.4 to 57.0 | 0.4 | 6.6 | 9.3 | 11.0 | 8.0 | 5.4 |
| 57.0 to 59.6 | 0.7 | 6.5 | 12.9 | 10.2 | 9.1 | 5.9 |
| 59.6 to 62.2 | 0.7 | 8.3 | 14.6 | 15.6 | 9.1 | 7.0 |
| 62.2 to 64.7 | 0.4 | 6.4 | 9.0 | 8.5 | 8.7 | 5.9 |
| 64.7 to 67.3 | 0.4 | 5.9 | 10.3 | 11.5 | 10.5 | 6.6 |
| 67.3 to 69.9 | 0.4 | 7.7 | 11.9 | 12.2 | 11.8 | 7.6 |
| 69.9 to 72.5 | 0.6 | 8.5 | 16.3 | 13.9 | 15.1 | 9.3 |
| 72.5 to 75.1 | 0.9 | 11.8 | 16.8 | 21.6 | 18.4 | 11.8 |
| 75.1 to 77.7 | 1.1 | 12.3 | 24.1 | 23.4 | 21.4 | 14.0 |
| 77.7 to 80.3 | 1.7 | 16.8 | 33.8 | 35.3 | 29.7 | 19.8 |
| 80.3 to 82.9 | 2.1 | 16.9 | 30.7 | 35.6 | 28.4 | 19.0 |
| 82.9 to 85.5 | 2.7 | 22.4 | 40.7 | 47.5 | 41.1 | 25.9 |
| 85.5 to 88.0 | 1.1 | 15.5 | 28.7 | 30.4 | 30.5 | 18.0 |
| 88.0 to 90.6 | 1.4 | 12.2 | 21.9 | 30.3 | 25.4 | 15.5 |
| 90.6 to 93.2 | 0.5 | 8.4 | 18.1 | 22.4 | 15.3 | 11.3 |
| 93.2 to 95.8 | 1.7 | 12.7 | 23.8 | 25.0 | 22.3 | 14.5 |
| 95.8 to 98.4 | 0.7 | 5.5 | 10.6 | 13.5 | 8.7 | 6.6 |
| 98.4 to 101.0 | 1.2 | 10.8 | 22.3 | 25.3 | 22.2 | 13.9 |
| 101.0 to 103.6 | 0.8 | 5.1 | 7.8 | 10.5 | 9.2 | 5.7 |
| 103.6 to 106.2 | 1.1 | 3.0 | 7.7 | 6.4 | 6.1 | 3.9 |
| 106.2 to 108.8 | 1.1 | 3.6 | 7.4 | 7.9 | 7.4 | 4.4 |
| 108.8 to 111.4 | 2.3 | 9.2 | 16.1 | 19.9 | 17.4 | 10.8 |
| 111.4 to 113.9 | 1.8 | 7.5 | 11.9 | 16.8 | 13.2 | 8.6 |
| 113.9 to 116.5 | 3.7 | 12.3 | 24.4 | 30.0 | 22.6 | 15.5 |
| 116.5 to 119.1 | 1.0 | 4.3 | 10.2 | 11.6 | 10.3 | 6.2 |
| 119.1 to 121.7 | 1.9 | 13.5 | 28.7 | 33.5 | 30.3 | 18.0 |
| 121.7 to 124.3 | 2.0 | 8.9 | 20.5 | 24.3 | 22.4 | 12.6 |
| 124.3 to 126.9 | 0.7 | 3.8 | 7.1 | 10.1 | 7.9 | 4.8 |
| 126.9 to 129.5 | 0.3 | 2.0 | 3.1 | 4.2 | 3.9 | 2.3 |
| 129.5 to 132.1 | 0.8 | 5.1 | 10.1 | 12.4 | 11.3 | 6.7 |
| 132.1 to 134.7 | 1.1 | 5.4 | 11.3 | 14.6 | 13.2 | 7.7 |
| 134.7 to 137.3 | 3.0 | 10.6 | 25.1 | 34.3 | 27.5 | 17.0 |
| 137.3 to 139.8 | 0.4 | 1.7 | 3.4 | 3.4 | 4.4 | 2.2 |
| 139.8 to 142.4 | 2.7 | 8.4 | 20.0 | 26.8 | 23.0 | 13.5 |
| 142.4 to 145.0 | 0.3 | 0.8 | 2.0 | 2.9 | 1.8 | 1.3 |
| 152.8 to 155.4 | 1.3 | 11.4 | 19.5 | 27.4 | 30.7 | 15.4 |
| 155.4 to 158.0 | 0.1 | 0.7 | 1.6 | 2.2 | 1.8 | 1.1 |
| 165.7 to 168.3 | 0.4 | 3.9 | 7.1 | 9.9 | 9.7 | 5.1 |
| 168.3 to 170.9 | 0.8 | 5.7 | 11.2 | 15.4 | 14.3 | 7.9 |
| 170.9 to 173.5 | 0.2 | 1.0 | 2.0 | 2.7 | 3.8 | 1.6 |
| 173.5 to 176.1 | 0.6 | 3.2 | 8.4 | 11.0 | 9.5 | 5.6 |
| 176.1 to 178.7 | 0.8 | 4.1 | 9.3 | 14.1 | 13.1 | 6.8 |
| 178.7 to 181.3 | 0.2 | 1.4 | 3.2 | 3.1 | 4.6 | 2.1 |
| 183.9 to 186.5 | 1.1 | 3.8 | 10.1 | 11.9 | 13.1 | 6.8 |
| 186.5 to 189.0 | 1.1 | 4.0 | 10.0 | 12.1 | 12.9 | 6.9 |
| 189.0 to 191.6 | 0.1 | 1.8 | 3.1 | 4.6 | 4.6 | 2.3 |
| 191.6 to 194.2 | 0.3 | 3.6 | 6.0 | 8.0 | 7.9 | 4.1 |
| 194.2 to 196.8 | 0.8 | 8.9 | 15.6 | 22.5 | 20.4 | 11.1 |
| 196.8 to 199.4 | 0.5 | 5.9 | 11.6 | 13.2 | 15.3 | 7.8 |
| 199.4 to 202.0 | 0.5 | 6.3 | 12.6 | 13.9 | 15.8 | 8.4 |
| 202.0 to 204.6 | 0.4 | 3.8 | 8.3 | 9.5 | 10.2 | 5.4 |
| 204.6 to 207.2 | 0.4 | 4.3 | 8.8 | 11.4 | 13.1 | 6.4 |
| 207.2 to 209.8 | 0.2 | 1.7 | 3.8 | 4.5 | 4.8 | 2.5 |
| 209.8 to 212.4 | 0.1 | 1.4 | 3.2 | 3.7 | 3.8 | 2.1 |
| 212.4 to 214.9 | 0.2 | 2.5 | 5.6 | 6.8 | 6.7 | 3.8 |
| 214.9 to 217.5 | 0.2 | 1.4 | 3.6 | 4.1 | 4.5 | 2.4 |
| 217.5 to 220.1 | 0.2 | 1.3 | 3.3 | 5.3 | 4.8 | 2.6 |
| 220.1 to 222.7 | 0.5 | 1.9 | 4.3 | 6.8 | 6.7 | 3.5 |
| 222.7 to 225.3 | 0.1 | 0.3 | 1.2 | 1.6 | 1.2 | 0.7 |
| 225.3 to 227.9 | 1.1 | 3.3 | 7.3 | 11.6 | 9.0 | 5.3 |
| 227.9 to 230.5 | 0.6 | 2.0 | 4.9 | 6.9 | 6.8 | 3.6 |
| 230.5 to 233.1 | 1.7 | 4.3 | 11.5 | 17.0 | 13.8 | 8.1 |
| 233.1 to 235.7 | 0.9 | 1.4 | 4.2 | 6.4 | 5.2 | 3.0 |
| 240.8 to 243.4 | 0.6 | 1.4 | 3.3 | 4.5 | 4.4 | 2.4 |
| 243.4 to 246.0 | 2.6 | 3.7 | 11.8 | 15.8 | 14.7 | 8.0 |
| 530.9 to 533.5 | 0.2 | 3.0 | 6.2 | 3.6 | 0.7 | 1.3 |

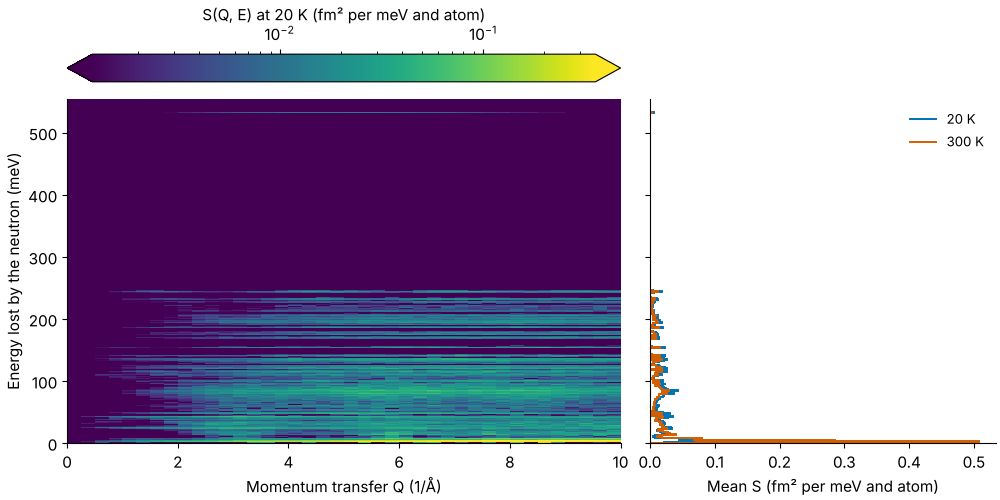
The coherent one-phonon scattering by a powder of F2 at 20 K (left, on a logarithmic scale), and its mean over Q from 2 to 10 1/Å at two temperatures (right). The speckle comes from sampling 100 vectors in each shell of Q.

These are the peaks of the mean spectrum at 20 K. A peak is a bin, 1.29 meV wide, that stands over three combined standard errors above the dip between it and any higher one. The search starts after the first bin that lies wholly above 0.1 THz, and at most the ten highest are listed.

| Energy (meV) | THz | S (fm² per meV and atom) | Standard error of S over ten batches of directions |
| --- | --- | --- | --- |
| 3.2 | 0.78 | 0.4027 | ±0.0054 |
| 7.1 | 1.72 | 0.0590 | ±0.0010 |
| 13.6 | 3.29 | 0.0259 | ±0.0010 |
| 24.0 | 5.79 | 0.0341 | ±0.0008 |
| 43.4 | 10.49 | 0.0359 | ±0.0007 |
| 47.3 | 11.43 | 0.0311 | ±0.0007 |
| 79.6 | 19.25 | 0.0379 | ±0.0008 |
| 84.8 | 20.51 | 0.0432 | ±0.0009 |
| 121.1 | 29.27 | 0.0267 | ±0.0008 |
| 135.3 | 32.72 | 0.0271 | ±0.0008 |

## Limits

As a test, six supercells were drawn from the harmonic phonons' own distribution of displacements, with zero-point motion. This is the rms force that the harmonic constants miss in them, as a share of the whole, at the first of 100, 300 and 600 K where it passes 40%. The test's supercell is smaller than the phonons', and has harmonic constants of its own. A large share need not shift an element's mean frequency much.

| T (K) | All atoms of F2 | H | Al | Cs | Hg |
| --- | --- | --- | --- | --- | --- |
| 100 | 72% | 78% | 40% | 42% | 31% |

The bars cover the sampling alone. Incoherent scattering, absorption, scattering by several phonons and the modes' widths are left out, as is which Q and E an instrument can reach. In F2 72% of the rms force at 100 K isn't harmonic, so its values at that temperature and above are rough. No separate long-range electric term is added to the phonons, so the splitting of longitudinal from transverse optical modes is missing at Γ and rough near it. Neutrons are strongly absorbed by natural Hg, and that absorption is left out. Ordinary hydrogen scatters mostly incoherently, so a measured spectrum would follow its own motion instead.
